# The electronic structure of KRbAgSn3F9, state by state (part 3 of 3)

The nominal charges in KRbAgSn3F9 are K +1, Rb +1, Ag +1, Sn +2 and F -1. A search with a learned interatomic potential found its low states, of which a few were chosen to stand for the rest. The states were relaxed in DFT (VASP 6.6.1, r²SCAN+rVV10, PAW, a cutoff of 600 eV, no spin-orbit coupling and no U), keeping their symmetry. They were picked by the potential's energies, as the lowest states of the close polymorphs and of some unlike ones, with samples of the orderings, so some low states are left out. The relaxations used a coarser k-mesh than the final energies and bands. A structure is given by its space group, its conventional cell in Å and degrees, and one atom of each site, with its Wyckoff position and fractional coordinates. Wave vectors and meshes refer to the primitive cell that was calculated, which isn't always the one printed. An atom's neighbours are those within 1.2 times the distance of its nearest, with each distance scaled by the two atoms' covalent radii, and any within the sum of those radii.

F3-2, an ordering of polymorph F3, has 30 atoms in the cell that was calculated.
Relaxed:
P1; a 7.422, b 7.611, c 10.230, α 74.0, β 76.6, γ 76.0
K 0.327 0.454 0.889
K 0.300 0.312 0.506
Rb 0.719 0.687 0.508
Rb 0.671 0.541 0.106
Ag 0.922 0.926 0.790
Ag 0.070 0.067 0.209
Sn 0.550 0.943 0.810
Sn 0.913 0.266 0.830
Sn 0.827 0.219 0.405
Sn 0.176 0.778 0.595
Sn 0.088 0.728 0.162
Sn 0.439 0.062 0.197
F 0.649 0.072 0.557
F 0.696 0.484 0.830
F 0.386 0.561 0.613
F 0.055 0.469 0.715
F 0.988 0.302 0.000
F 0.352 0.936 0.453
F 0.299 0.507 0.152
F 0.911 0.297 0.553
F 0.943 0.525 0.276
F 0.576 0.189 0.281
F 0.127 0.691 0.437
F 0.616 0.435 0.401
F 0.406 0.814 0.732
F 0.588 0.176 0.009
F 0.347 0.168 0.782
F 0.393 0.843 0.998
F 0.651 0.843 0.215
F 0.024 0.693 0.988
K has 9 F at 2.62–2.97 Å; Rb has 9 or 10 F at 2.74–3.21 Å; Ag has 1 F at 2.43–2.47 Å; Sn has 3 F at 1.97–2.06 Å; Ag–Sn contacts of 2.69–2.70 Å.
By those neighbours, the K polyhedra share faces with one another and form isolated groups; the Rb polyhedra share corners and faces with one another and form chains; no two Ag share an anion; no two Sn share an anion. All the bonds between cations and anions together form a three-dimensional network.
Volume 17.69 Å³/atom. Energy +12.0 meV/atom above DFT's lowest, where the learned potential had +13.4 above its own lowest of these.
On the final k-mesh, 4×3×3, the largest force is 0.036 eV/Å.
The gap is 3.40 eV, and the smallest direct one 3.52 eV.
The valence top lies at Y, and is, by the weights at the k-mesh's own edge, 38% F p, 24% Sn s, 20% Ag d and 14% Sn p. Its inverse masses along x, y and z are 1.02, 0.09 and 0.04 per electron mass.
The conduction bottom lies at k = (-0.250, 0.333, 0.333) in the calculated cell's axes, and is, by the weights at the k-mesh's own edge, 29% Sn p, 21% F p, 13% Ag s, 12% Sn s and 8% F s. Its inverse masses along x, y and z are 0.62, 0.50 and 1.36 per electron mass.
The relaxation and the bands in r²SCAN+rVV10 took 7657 s on 16 CPU cores (Intel(R) Xeon(R) Processor).
In our DFT code, on that code's own k-mesh, r²SCAN without rVV10 gives a gap of 3.51 eV and the hybrid with 33.3% exact exchange 5.72 eV. That share is 1/ε∞, with ε∞ = 3.00 from r²SCAN's linear response for F1-1, since this one's own ε∞ wasn't calculated. Adding the shift gives 5.60 eV.

F3-3, an ordering of polymorph F3, has 30 atoms in the cell that was calculated.
Relaxed:
P1; a 7.446, b 7.552, c 10.475, α 71.8, β 74.4, γ 75.8
K 0.332 0.453 0.886
K 0.701 0.694 0.487
Rb 0.285 0.300 0.511
Rb 0.673 0.550 0.108
Ag 0.924 0.940 0.790
Ag 0.077 0.058 0.213
Sn 0.559 0.930 0.798
Sn 0.894 0.272 0.846
Sn 0.834 0.228 0.402
Sn 0.162 0.772 0.601
Sn 0.107 0.726 0.152
Sn 0.443 0.073 0.201
F 0.658 0.056 0.556
F 0.693 0.508 0.830
F 0.385 0.565 0.606
F 0.059 0.476 0.731
F 0.979 0.298 0.007
F 0.344 0.931 0.442
F 0.303 0.487 0.159
F 0.887 0.306 0.554
F 0.942 0.527 0.277
F 0.582 0.186 0.285
F 0.089 0.697 0.455
F 0.613 0.437 0.397
F 0.415 0.819 0.715
F 0.615 0.197 0.015
F 0.361 0.163 0.786
F 0.381 0.810 0.983
F 0.651 0.847 0.215
F 0.031 0.695 0.990
K has 9 F at 2.61–2.97 Å; Rb has 9 or 10 F at 2.71–3.26 Å; Ag has 1 F at 2.49–2.50 Å; Sn has 3 or 4 F at 1.98–2.39 Å (uncounted ones from 2.40); Ag–Sn contacts of 2.69 Å.
By those neighbours, the K polyhedra share edges with one another and form isolated groups; the Rb polyhedra share edges with one another and form isolated groups; no two Ag share an anion; the Sn polyhedra share corners with one another and form isolated groups. All the bonds between cations and anions together form a three-dimensional network.
Volume 17.68 Å³/atom. Energy +12.2 meV/atom above DFT's lowest, where the learned potential had +14.0 above its own lowest of these.
On the final k-mesh, 4×4×3, the largest force is 0.041 eV/Å.
The gap is 3.29 eV, and the smallest direct one 3.47 eV.
The valence top lies at Z, and is, by the weights at the k-mesh's own edge, 38% F p, 23% Sn s, 20% Ag d and 13% Sn p. Its inverse masses along x, y and z are 1.45, -0.02 and 0.28 per electron mass.
The conduction bottom lies at k = (-0.250, 0.250, 0.333) in the calculated cell's axes, and is, by the weights at the k-mesh's own edge, 26% Sn p, 20% F p, 15% Sn s, 14% Ag s and 8% F s. Its inverse masses along x, y and z are 0.77, 0.85 and 1.63 per electron mass.
The relaxation and the bands in r²SCAN+rVV10 took 14860 s on 16 CPU cores (AMD EPYC).
In our DFT code, on that code's own k-mesh, r²SCAN without rVV10 gives a gap of 3.44 eV and the hybrid with 33.3% exact exchange 5.63 eV. That share is 1/ε∞, with ε∞ = 3.00 from r²SCAN's linear response for F1-1, since this one's own ε∞ wasn't calculated. Adding the shift gives 5.47 eV.

S1584, an ordered state, has 15 atoms in the cell that was calculated.
Relaxed:
P1; a 6.209, b 6.972, c 7.147, α 71.2, β 67.8, γ 68.2
K 0.257 0.247 0.122
Rb 0.431 0.528 0.511
Ag 0.919 0.803 0.041
Sn 0.718 0.567 0.950
Sn 0.762 0.963 0.385
Sn 0.013 0.117 0.690
F 0.760 0.288 0.212
F 0.653 0.342 0.865
F 0.684 0.101 0.629
F 0.957 0.371 0.466
F 0.347 0.617 0.088
F 0.080 0.354 0.803
F 0.649 0.727 0.659
F 0.381 0.116 0.465
F 0.100 0.932 0.422
K has 7 F at 2.62–2.83 Å; Rb has 9 F at 2.73–3.13 Å; Ag has 1 F at 2.59 Å; Sn has 5 F at 1.99–2.36 Å (uncounted ones from 2.43).
By those neighbours, no two K share an anion; no two Rb share an anion; no two Ag share an anion; the Sn polyhedra share corners and edges with one another and form a three-dimensional network. All the bonds between cations and anions together form a three-dimensional network.
Volume 17.33 Å³/atom. Energy +13.7 meV/atom above DFT's lowest, where the learned potential had +32.2 above its own lowest of these.
On the final k-mesh, 4×4×4, the largest force is 0.015 eV/Å.
The gap is 3.07 eV, and the smallest direct one 3.27 eV.
The valence top lies at 0.25 of the way from Γ to Z, and is, by the weights at the k-mesh's own edge, 41% F p, 24% Sn s, 15% Ag d, 14% Sn p and 3% Ag p. Its inverse masses along x, y and z are 0.30, 1.33 and 0.76 per electron mass.
The conduction bottom lies at k = (0.500, -0.250, 0.250) in the calculated cell's axes, and is, by the weights at the k-mesh's own edge, 30% Sn s, 18% Sn p, 18% F p, 13% Ag s and 8% F s. Its inverse masses along x, y and z are 1.66, 1.32 and 1.51 per electron mass.
The relaxation and the bands in r²SCAN+rVV10 took 4780 s on 16 CPU cores (Intel(R) Xeon(R) Processor).
In our DFT code, on that code's own k-mesh, r²SCAN without rVV10 gives a gap of 3.18 eV and the hybrid with 33.3% exact exchange 5.44 eV. That share is 1/ε∞, with ε∞ = 3.00 from r²SCAN's linear response for F1-1, since this one's own ε∞ wasn't calculated. Adding the shift gives 5.33 eV.

S1602, an ordered state, has 30 atoms in the cell that was calculated.
Relaxed:
P-1; a 7.632, b 7.901, c 9.771, α 106.1, β 95.5, γ 96.4
K 2i 0.710 0.179 0.724
Rb 2i 0.247 0.101 0.969
Ag 2i 0.723 0.586 0.350
Sn 2i 0.549 0.271 0.363
Sn 2i 0.789 0.453 0.081
Sn 2i 0.053 0.223 0.413
F 2i 0.964 0.326 0.959
F 2i 0.545 0.805 0.471
F 2i 0.371 0.784 0.993
F 2i 0.794 0.234 0.483
F 2i 0.011 0.039 0.662
F 2i 0.430 0.975 0.748
F 2i 0.681 0.507 0.904
F 2i 0.927 0.246 0.230
F 2i 0.270 0.168 0.272
K has 8 F at 2.60–2.84 Å; Rb has 8 F at 2.70–3.23 Å; Ag has 1 F at 2.44 Å; Sn has 3 or 4 F at 1.98–2.26 Å; Ag–Sn contacts of 2.67 Å.
By those neighbours, no two K share an anion; the Rb polyhedra share edges with one another and form isolated groups; no two Ag share an anion; the Sn polyhedra share corners with one another and form isolated groups and chains. All the bonds between cations and anions together form a three-dimensional network.
Volume 18.59 Å³/atom. Energy +23.8 meV/atom above DFT's lowest, where the learned potential had +32.8 above its own lowest of these.
On the final k-mesh, 3×3×3, the largest force is 0.034 eV/Å.
The gap is 3.17 eV, and the smallest direct one 3.37 eV.
The valence top lies at V_2, and is, by the weights at the k-mesh's own edge, 32% F p, 27% Sn s, 22% Ag d and 15% Sn p. Its inverse masses along x, y and z are 0.33, 0.90 and 0.04 per electron mass.
The conduction bottom lies at T_2, and is, by the weights at the k-mesh's own edge, 23% Sn s, 21% F p, 18% Sn p, 17% Ag s and 8% F s. Its inverse masses along x, y and z are 1.52, 1.36 and 0.62 per electron mass.
The relaxation and the bands in r²SCAN+rVV10 took 23884 s on 16 CPU cores (AMD EPYC).
In our DFT code, on that code's own k-mesh, r²SCAN without rVV10 gives a gap of 3.21 eV and the hybrid with 33.3% exact exchange 5.47 eV. That share is 1/ε∞, with ε∞ = 3.00 from r²SCAN's linear response for F1-1, since this one's own ε∞ wasn't calculated. Adding the shift gives 5.43 eV.

S1754, an ordered state, has 15 atoms in the cell that was calculated.
Relaxed:
Imm2; a 4.251, b 6.213, c 21.034, α 90.0, β 90.0, γ 90.0
K 2b 0.500 0.000 0.292
Rb 2b 0.000 0.500 0.172
Ag 2b 0.000 0.500 0.495
Sn 2b 0.500 0.000 0.474
Sn 2b 0.000 0.500 0.371
Sn 2b 0.500 0.000 0.121
F 2a 0.000 0.000 0.152
F 4d 0.000 0.734 0.040
F 2a 0.500 0.500 0.000
F 4d 0.000 0.739 0.309
F 2a 0.500 0.500 0.348
F 4d 0.500 0.232 0.188
K has 6 F at 2.62–2.70 Å; Rb has 10 F at 2.72–3.24 Å; Ag has 6 F at 2.85–3.11 Å; Sn has 4 F at 1.98–2.22 Å; Ag–Sn contacts of 2.61–2.65 Å.
By those neighbours, the K polyhedra share edges with one another and form chains; the Rb polyhedra share corners and edges with one another and form sheets; the Ag polyhedra share corners and edges with one another and form sheets; the Sn polyhedra share corners with one another and form chains. All the bonds between cations and anions together form sheets.
Volume 18.52 Å³/atom. Energy +35.2 meV/atom above DFT's lowest, where the learned potential had +39.4 above its own lowest of these.
On the final k-mesh, 6×4×2, the largest force is 0.009 eV/Å.
The gap is 3.06 eV, and direct to within rounding.
The valence top lies at W, and is, by the weights at the k-mesh's own edge, 38% F p, 28% Ag d, 17% Sn s, 10% Sn p and 6% Ag s. Its inverse masses along x, y and z are 0.94, 0.14 and 0.00 per electron mass.
The conduction bottom lies at W, and is, by the weights at the k-mesh's own edge, 46% Sn p, 29% F p, 6% Sn d, 6% F s and 5% Ag d. Its inverse masses along x, y and z are 2.51, 1.72 and 0.00 per electron mass.
The relaxation and the bands in r²SCAN+rVV10 took 2832 s on 16 CPU cores (Intel(R) Xeon(R) Processor).
In our DFT code, on that code's own k-mesh, r²SCAN without rVV10 gives a gap of 3.34 eV and the hybrid with 33.3% exact exchange 5.51 eV. That share is 1/ε∞, with ε∞ = 3.00 from r²SCAN's linear response for F1-1, since this one's own ε∞ wasn't calculated. Adding the shift gives 5.23 eV.

S274, an ordered state, has 30 atoms in the cell that was calculated.
Its relaxation, from the learned potential's structure, with the volume in Å³/atom, the pressure in GPa, the largest force in eV/Å and the energy in meV/atom above the last step's:
18.488 +0.83 0.567 +2.15
18.121 +1.52 0.566 +2.45
18.337 -0.02 0.053 +0.13
18.301 +0.34 0.251 +0.22
18.342 -0.02 0.086 +0.23
18.336 +0.02 0.011 0.00
Relaxed:
P1; a 6.092, b 8.562, c 11.153, α 78.7, β 74.9, γ 90.0
K 0.815 0.698 0.883
K 0.245 0.400 0.090
Rb 0.212 0.901 0.093
Rb 0.852 0.204 0.873
Ag 0.432 0.520 0.486
Ag 0.638 0.021 0.484
Sn 0.412 0.001 0.726
Sn 0.653 0.624 0.243
Sn 0.959 0.802 0.491
Sn 0.107 0.308 0.479
Sn 0.650 0.124 0.242
Sn 0.412 0.501 0.730
F 0.570 0.451 0.867
F 0.491 0.145 0.105
F 0.053 0.680 0.350
F 0.013 0.113 0.619
F 0.703 0.878 0.187
F 0.152 0.189 0.336
F 0.113 0.936 0.853
F 0.946 0.627 0.111
F 0.432 0.732 0.767
F 0.635 0.376 0.203
F 0.285 0.820 0.492
F 0.358 0.226 0.783
F 0.914 0.611 0.633
F 0.781 0.326 0.478
F 0.572 0.960 0.864
F 0.491 0.652 0.105
F 0.949 0.168 0.109
F 0.118 0.477 0.866
K has 8 F at 2.62–2.95 Å; Rb has 8 F at 2.73–3.02 Å; Ag has 2 or 3 F at 2.69–3.21 Å (uncounted ones from 3.24); Sn has 3 or 4 F at 1.99–2.31 Å; Ag–Sn contacts of 2.65–2.67 Å.
By those neighbours, the K polyhedra share edges with one another and form chains; the Rb polyhedra share edges with one another and form chains; the Ag polyhedra share corners with one another and form chains; the Sn polyhedra share corners with one another and form isolated groups and chains. All the bonds between cations and anions together form a three-dimensional network.

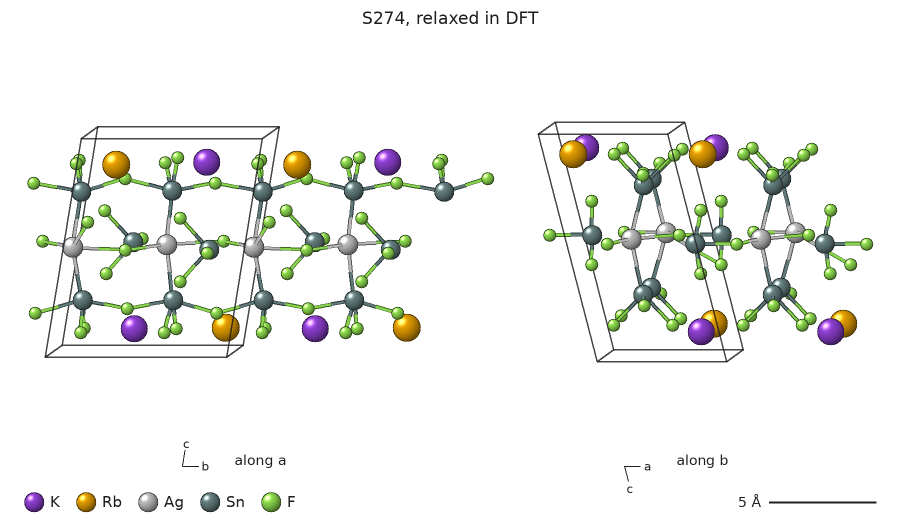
S274, relaxed in DFT, seen along a (left) and along b (right), with its conventional cell outlined. The bonds of K and Rb are left out.

Volume 18.34 Å³/atom. Energy +10.1 meV/atom above DFT's lowest, where the learned potential had +8.6 above its own lowest of these.
On the final k-mesh, 4×3×2, the largest force is 0.018 eV/Å.
The gap is 3.27 eV, and the smallest direct one 3.35 eV.
The valence top lies at Z, and is, by the weights at the k-mesh's own edge, 30% F p, 27% Ag d, 27% Sn s and 12% Sn p. Its inverse masses along x, y and z are 0.27, 0.00 and 0.37 per electron mass.
The conduction bottom lies at Y, and is, by the weights at the k-mesh's own edge, 46% Sn p, 21% F p, 9% F s, 8% Sn d and 7% Ag p. Its inverse masses along x, y and z are 0.09, 2.21 and -0.01 per electron mass.
The relaxation and the bands in r²SCAN+rVV10 took 12868 s on 16 CPU cores (Intel(R) Xeon(R) Processor).
In our DFT code, on that code's own k-mesh, r²SCAN without rVV10 gives a gap of 3.37 eV and the hybrid with 33.3% exact exchange 5.52 eV. That share is 1/ε∞, with ε∞ = 3.00 from r²SCAN's linear response for F1-1, since this one's own ε∞ wasn't calculated. Adding the shift gives 5.43 eV.
The bands nearest the valence top, in eV from it:
Γ: -2.67 -2.51 -2.00 -1.16 -1.07 -0.62 -0.24 -0.06 3.84 4.15 4.57 4.64 4.76 4.81 5.09 5.57
X: -2.61 -2.60 -1.60 -1.58 -0.88 -0.84 -0.08 -0.05 4.05 4.09 4.53 4.56 4.78 4.79 5.30 5.32
Y: -2.65 -2.54 -1.43 -1.24 -0.95 -0.52 -0.19 -0.07 3.27 3.57 3.73 3.74 4.85 4.91 5.18 5.43
Z: -2.67 -2.51 -1.96 -1.24 -1.16 -0.62 -0.24 0.00 4.11 4.16 4.57 4.65 4.76 4.82 5.09 5.44
R_2: -2.60 -2.58 -1.24 -1.21 -0.78 -0.73 -0.34 -0.32 3.66 3.69 4.19 4.23 4.46 4.49 4.89 4.94
T_2: -2.65 -2.54 -1.43 -1.24 -0.96 -0.52 -0.19 -0.07 3.27 3.58 3.71 3.75 4.84 4.90 5.22 5.41
U_2: -2.61 -2.60 -1.59 -1.57 -0.92 -0.88 -0.06 -0.04 4.12 4.15 4.60 4.63 4.76 4.77 5.32 5.35
V_2: -2.60 -2.58 -1.23 -1.21 -0.78 -0.73 -0.34 -0.31 3.64 3.71 4.20 4.22 4.47 4.48 4.86 4.94
0.5 of the way from Γ to X: -2.66 -2.54 -1.87 -1.30 -1.01 -0.69 -0.17 -0.04 3.94 4.12 4.55 4.65 4.73 4.81 5.07 5.59
0.5 of the way from Y to Γ: -2.67 -2.52 -1.80 -1.12 -1.01 -0.57 -0.19 -0.08 3.43 3.82 4.02 4.31 4.81 4.93 5.18 5.39
0.5 of the way from Γ to Z: -2.67 -2.51 -1.98 -1.16 -1.15 -0.62 -0.24 -0.03 3.96 4.15 4.57 4.64 4.76 4.81 5.09 5.56
0.5 of the way from R_2 to Γ: -2.65 -2.54 -1.69 -1.20 -0.95 -0.65 -0.23 -0.07 3.54 3.88 4.15 4.45 4.65 4.79 5.03 5.53
0.5 of the way from Γ to T_2: -2.67 -2.52 -1.80 -1.12 -1.01 -0.57 -0.19 -0.08 3.43 3.82 4.02 4.31 4.81 4.92 5.19 5.38
0.5 of the way from U_2 to Γ: -2.66 -2.54 -1.86 -1.29 -1.04 -0.71 -0.16 -0.03 4.00 4.14 4.55 4.65 4.72 4.83 5.10 5.59
0.5 of the way from Γ to V_2: -2.65 -2.55 -1.69 -1.20 -0.95 -0.65 -0.20 -0.09 3.53 3.87 4.14 4.43 4.68 4.79 5.04 5.51
The density of states per eV and atom, smeared by 0.1 eV, against the energy in eV from the valence top. An orbital's share counts only what lies in the atoms' spheres. Energies with no states are left out. Columns: total, F p, K d, Rb d, Ag d, Sn s, Sn p.
-8.0: 0.01 0.00 0.00 0.00 0.00 0.00 0.00
-7.8: 0.15 0.06 0.00 0.00 0.00 0.03 0.00
-7.6: 0.38 0.16 0.00 0.00 0.00 0.08 0.00
-7.4: 0.16 0.07 0.00 0.00 0.00 0.04 0.00
-7.2: 0.41 0.17 0.00 0.00 0.00 0.09 0.00
-7.0: 0.60 0.26 0.00 0.00 0.01 0.13 0.01
-6.8: 0.08 0.03 0.00 0.00 0.00 0.02 0.00
-6.6: 0.09 0.04 0.00 0.00 0.00 0.02 0.00
-6.4: 0.12 0.05 0.00 0.00 0.00 0.03 0.00
-6.2: 0.01 0.00 0.00 0.00 0.00 0.00 0.00
-6.0: 0.01 0.01 0.00 0.00 0.00 0.00 0.00
-5.8: 0.16 0.10 0.00 0.00 0.00 0.00 0.02
-5.6: 0.05 0.04 0.00 0.00 0.00 0.00 0.01
-5.4: 0.01 0.01 0.00 0.00 0.00 0.00 0.00
-5.2: 0.26 0.16 0.00 0.00 0.00 0.01 0.02
-5.0: 0.59 0.37 0.00 0.00 0.01 0.01 0.05
-4.8: 1.30 0.84 0.00 0.00 0.03 0.00 0.11
-4.6: 1.52 0.99 0.00 0.00 0.05 0.01 0.11
-4.4: 1.18 0.78 0.00 0.00 0.04 0.00 0.07
-4.2: 1.02 0.68 0.00 0.00 0.05 0.00 0.03
-4.0: 0.99 0.70 0.00 0.00 0.04 0.00 0.01
-3.8: 1.81 1.30 0.00 0.00 0.08 0.00 0.01
-3.6: 2.10 1.47 0.00 0.00 0.17 0.00 0.02
-3.4: 2.38 1.64 0.00 0.00 0.25 0.00 0.02
-3.2: 2.49 1.70 0.00 0.00 0.32 0.00 0.02
-3.0: 1.84 1.11 0.00 0.00 0.39 0.01 0.02
-2.8: 0.79 0.26 0.00 0.00 0.41 0.00 0.00
-2.6: 0.72 0.09 0.00 0.00 0.53 0.00 0.00
-2.4: 0.11 0.02 0.00 0.00 0.08 0.00 0.00
-2.0: 0.03 0.00 0.00 0.00 0.01 0.00 0.00
-1.8: 0.10 0.02 0.00 0.00 0.04 0.01 0.00
-1.6: 0.12 0.03 0.00 0.00 0.04 0.01 0.01
-1.4: 0.16 0.04 0.00 0.00 0.05 0.01 0.01
-1.2: 0.27 0.08 0.00 0.00 0.07 0.02 0.02
-1.0: 0.23 0.07 0.00 0.00 0.02 0.03 0.02
-0.8: 0.20 0.06 0.00 0.00 0.01 0.03 0.02
-0.6: 0.20 0.05 0.00 0.00 0.01 0.03 0.02
-0.4: 0.10 0.02 0.00 0.00 0.01 0.01 0.01
-0.2: 0.37 0.09 0.00 0.00 0.07 0.06 0.03
0.0: 0.22 0.05 0.00 0.00 0.04 0.04 0.02
0.2: 0.01 0.00 0.00 0.00 0.00 0.00 0.00
3.2: 0.02 0.00 0.00 0.00 0.00 0.00 0.00
3.4: 0.07 0.01 0.00 0.00 0.00 0.01 0.01
3.6: 0.22 0.02 0.00 0.00 0.00 0.02 0.03
3.8: 0.18 0.02 0.00 0.00 0.00 0.01 0.03
4.0: 0.25 0.03 0.00 0.00 0.01 0.02 0.04
4.2: 0.27 0.03 0.00 0.00 0.01 0.02 0.04
4.4: 0.26 0.03 0.00 0.00 0.00 0.02 0.04
4.6: 0.28 0.04 0.00 0.00 0.01 0.01 0.06
4.8: 0.40 0.06 0.00 0.00 0.01 0.03 0.07
5.0: 0.25 0.03 0.00 0.00 0.00 0.02 0.05
5.2: 0.15 0.02 0.00 0.00 0.00 0.01 0.03
5.4: 0.16 0.02 0.00 0.00 0.00 0.00 0.04
5.6: 0.33 0.04 0.00 0.00 0.01 0.00 0.09
5.8: 0.22 0.02 0.00 0.00 0.00 0.00 0.07
6.0: 0.24 0.02 0.00 0.00 0.00 0.01 0.08
6.2: 0.24 0.02 0.00 0.00 0.00 0.01 0.07
6.4: 0.35 0.04 0.00 0.00 0.00 0.01 0.11
6.6: 0.47 0.05 0.00 0.00 0.00 0.02 0.15
6.8: 0.27 0.03 0.00 0.00 0.00 0.01 0.09
7.0: 0.10 0.01 0.00 0.00 0.00 0.00 0.03
7.2: 0.21 0.02 0.00 0.00 0.00 0.01 0.05
7.4: 0.33 0.04 0.00 0.00 0.00 0.02 0.08
7.6: 0.38 0.05 0.00 0.01 0.00 0.02 0.09
7.8: 0.21 0.02 0.00 0.00 0.00 0.01 0.05
8.0: 0.21 0.02 0.00 0.01 0.00 0.00 0.05
8.2: 0.33 0.03 0.02 0.03 0.00 0.01 0.03
8.4: 0.51 0.04 0.04 0.05 0.00 0.01 0.03
8.6: 0.49 0.04 0.04 0.04 0.00 0.01 0.03
8.8: 0.49 0.04 0.03 0.03 0.00 0.02 0.04
9.0: 0.23 0.02 0.01 0.01 0.00 0.01 0.02
9.2: 0.20 0.01 0.02 0.02 0.00 0.00 0.02
9.4: 0.39 0.02 0.04 0.04 0.00 0.01 0.04
9.6: 0.40 0.02 0.04 0.04 0.00 0.01 0.03
9.8: 0.48 0.03 0.06 0.05 0.00 0.01 0.04
10.0: 0.58 0.03 0.09 0.07 0.00 0.01 0.04
10.2: 0.61 0.03 0.11 0.08 0.00 0.01 0.04

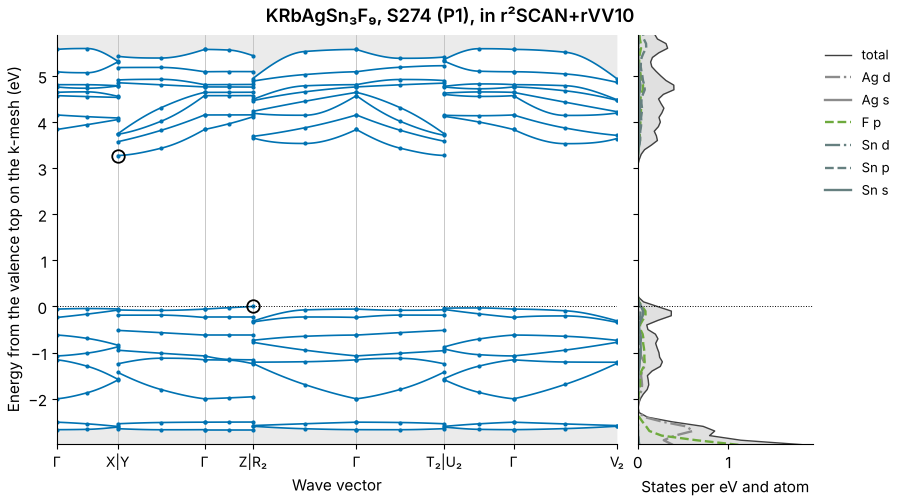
Bands and density of states of S274, in its cell of 30 atoms. The gap is 3.27 eV and indirect. The valence top lies at Z with most weight on F p, and the conduction bottom at Y with most on Sn p. Dots are calculated levels and lines join them in order of energy; only 16 bands round the valence top were kept, and any others lie in the grey areas. Rings mark the band edges.

S279, an ordered state of polymorph S274, has 30 atoms in the cell that was calculated.
Relaxed:
P1; a 6.069, b 8.580, c 11.175, α 100.9, β 105.6, γ 90.0
K 0.305 0.870 0.477
K 0.911 0.678 0.686
Rb 0.939 0.176 0.691
Rb 0.335 0.369 0.475
Ag 0.727 0.556 0.084
Ag 0.528 0.061 0.080
Sn 0.751 0.069 0.322
Sn 0.056 0.769 0.080
Sn 0.503 0.454 0.841
Sn 0.750 0.572 0.327
Sn 0.201 0.273 0.083
Sn 0.504 0.951 0.838
F 0.144 0.963 0.220
F 0.047 0.118 0.457
F 0.108 0.397 0.943
F 0.456 0.200 0.784
F 0.385 0.757 0.082
F 0.205 0.911 0.702
F 0.584 0.093 0.456
F 0.658 0.930 0.699
F 0.807 0.840 0.364
F 0.243 0.464 0.224
F 0.044 0.612 0.466
F 0.006 0.886 0.935
F 0.513 0.701 0.799
F 0.872 0.254 0.081
F 0.206 0.448 0.709
F 0.582 0.634 0.458
F 0.671 0.428 0.707
F 0.753 0.344 0.380
K has 8 F at 2.63–3.04 Å; Rb has 8 F at 2.72–3.03 Å; Ag has 2 F at 2.66–2.75 Å; Sn has 3 or 4 F at 1.99–2.32 Å; Ag–Sn contacts of 2.66 Å.
By those neighbours, the K polyhedra share edges with one another and form chains; the Rb polyhedra share edges with one another and form chains; the Ag polyhedra share corners with one another and form chains; the Sn polyhedra share corners with one another and form isolated groups and chains. All the bonds between cations and anions together form a three-dimensional network.
Volume 18.32 Å³/atom. Energy +10.3 meV/atom above DFT's lowest, where the learned potential had +8.7 above its own lowest of these.
On the final k-mesh, 4×3×2, the largest force is 0.031 eV/Å.
The gap is 3.25 eV, and the smallest direct one 3.32 eV.
The valence top lies at Z, and is, by the weights at the k-mesh's own edge, 30% F p, 27% Ag d, 27% Sn s and 12% Sn p. Its inverse masses along x, y and z are 0.26, 0.01 and 0.37 per electron mass.
The conduction bottom lies at Y, and is, by the weights at the k-mesh's own edge, 46% Sn p, 21% F p, 9% F s, 8% Sn d and 7% Ag p. Its inverse masses along x, y and z are 0.30, 2.21 and -0.01 per electron mass.
The relaxation and the bands in r²SCAN+rVV10 took 16125 s on 16 CPU cores (Intel(R) Xeon(R) Processor).
In our DFT code, on that code's own k-mesh, r²SCAN without rVV10 gives a gap of 3.36 eV and the hybrid with 33.3% exact exchange 5.51 eV. That share is 1/ε∞, with ε∞ = 3.00 from r²SCAN's linear response for F1-1, since this one's own ε∞ wasn't calculated. Adding the shift gives 5.40 eV.

S544, an ordered state, has 30 atoms in the cell that was calculated.
Relaxed:
P1; a 7.526, b 7.528, c 11.041, α 70.1, β 82.8, γ 68.2
K 0.524 0.187 0.100
K 0.024 0.283 0.907
Rb 0.023 0.675 0.127
Rb 0.524 0.799 0.879
Ag 0.449 0.406 0.501
Ag 0.947 0.907 0.505
Sn 0.018 0.100 0.265
Sn 0.519 0.361 0.741
Sn 0.958 0.416 0.511
Sn 0.518 0.601 0.260
Sn 0.017 0.859 0.745
Sn 0.459 0.923 0.494
F 0.747 0.062 0.799
F 0.803 0.405 0.222
F 0.887 0.089 0.122
F 0.386 0.210 0.884
F 0.658 0.395 0.869
F 0.159 0.260 0.136
F 0.177 0.367 0.382
F 0.247 0.857 0.210
F 0.846 0.700 0.383
F 0.436 0.542 0.117
F 0.615 0.805 0.134
F 0.110 0.524 0.592
F 0.304 0.626 0.781
F 0.679 0.747 0.623
F 0.938 0.655 0.889
F 0.608 0.113 0.411
F 0.348 0.080 0.622
F 0.117 0.936 0.872
K has 6 F at 2.57–2.78 Å; Rb has 10 F at 2.85–3.02 Å; Ag has 4 F at 2.55–2.72 Å; Sn has 3 or 4 F at 1.99–2.20 Å; Ag–Sn contacts of 2.65 Å.
By those neighbours, the K polyhedra share edges with one another and form chains; the Rb polyhedra share edges with one another and form chains; the Ag polyhedra share corners with one another and form chains; the Sn polyhedra share corners with one another and form isolated groups and chains. All the bonds between cations and anions together form a three-dimensional network.
Volume 18.20 Å³/atom. Energy +10.3 meV/atom above DFT's lowest, where the learned potential had +12.7 above its own lowest of these.
On the final k-mesh, 4×4×3, the largest force is 0.027 eV/Å.
The gap is 3.26 eV, and the smallest direct one 3.47 eV.
The valence top lies at X, and is, by the weights at the k-mesh's own edge, 36% F p, 29% Sn s, 19% Ag d and 11% Sn p. Its inverse masses along x, y and z are 0.62, -0.09 and 0.26 per electron mass.
The conduction bottom lies at T_2, and is, by the weights at the k-mesh's own edge, 30% Sn s, 25% F p, 14% Ag s, 13% Sn p and 6% F s. Its inverse masses along x, y and z are 0.56, 0.78 and 0.08 per electron mass.
The relaxation and the bands in r²SCAN+rVV10 took 16784 s on 16 CPU cores (AMD EPYC).
In our DFT code, on that code's own k-mesh, r²SCAN without rVV10 gives a gap of 3.32 eV and the hybrid with 33.3% exact exchange 5.61 eV. That share is 1/ε∞, with ε∞ = 3.00 from r²SCAN's linear response for F1-1, since this one's own ε∞ wasn't calculated. Adding the shift gives 5.55 eV.

S574, an ordered state, has 30 atoms in the cell that was calculated.
Relaxed:
Cc; a 7.338, b 20.998, c 7.515, α 90.0, β 109.8, γ 90.0
K 4a 0.032 0.452 0.775
Rb 4a 0.038 0.057 0.782
Ag 4a 0.910 0.249 0.276
Sn 4a 0.028 0.254 0.746
Sn 4a 0.046 0.368 0.290
Sn 4a 0.545 0.370 0.792
F 4a 0.135 0.434 0.146
F 4a 0.946 0.440 0.410
F 4a 0.767 0.394 0.049
F 4a 0.843 0.183 0.635
F 4a 0.922 0.257 0.956
F 4a 0.846 0.326 0.629
F 4a 0.163 0.061 0.184
F 4a 0.812 0.109 0.006
F 4a 0.901 0.061 0.377
K has 7 F at 2.57–3.02 Å; Rb has 9 F at 2.79–3.02 Å; Ag has 1 F at 2.44 Å; Sn has 3 or 4 F at 1.98–2.30 Å; Ag–Sn contacts of 2.68 Å.
By those neighbours, the K polyhedra share edges with one another and form chains; the Rb polyhedra share edges with one another and form chains; no two Ag share an anion; the Sn polyhedra share corners with one another and form isolated groups and chains. All the bonds between cations and anions together form a three-dimensional network.
Volume 18.16 Å³/atom. Energy +12.6 meV/atom above DFT's lowest, where the learned potential had +12.9 above its own lowest of these.
On the final k-mesh, 4×4×2, the largest force is 0.027 eV/Å.
The gap is 2.87 eV, and direct to within 0.005 eV.
The valence top lies at Y, and is, by the weights at the k-mesh's own edge, 34% F p, 26% Sn s, 23% Ag d and 13% Sn p. Its inverse masses along x, y and z are 0.73, 0.36 and 0.14 per electron mass.
The conduction bottom lies at Γ, and is, by the weights at the k-mesh's own edge, 36% Sn p, 28% F p, 12% Sn s, 7% Sn d and 5% Ag p. Its inverse masses along x, y and z are 1.28, 0.01 and 0.89 per electron mass.
The relaxation and the bands in r²SCAN+rVV10 took 8713 s on 16 CPU cores (AMD EPYC).
In our DFT code, on that code's own k-mesh, r²SCAN without rVV10 gives a gap of 2.90 eV and the hybrid with 33.3% exact exchange 4.95 eV. That share is 1/ε∞, with ε∞ = 3.00 from r²SCAN's linear response for F1-1, since this one's own ε∞ wasn't calculated. Adding the shift gives 4.92 eV.

S716, an ordered state of polymorph S751, has 30 atoms in the cell that was calculated.
Relaxed:
P1; a 6.050, b 8.592, c 11.096, α 100.9, β 105.6, γ 91.6
K 0.282 0.133 0.853
K 0.887 0.433 0.061
Rb 0.856 0.934 0.065
Rb 0.245 0.628 0.844
Ag 0.675 0.855 0.455
Ag 0.675 0.349 0.458
Sn 0.681 0.330 0.697
Sn 0.443 0.710 0.217
Sn 0.028 0.061 0.455
Sn 0.683 0.833 0.693
Sn 0.446 0.214 0.216
Sn 0.028 0.557 0.457
F 0.147 0.694 0.081
F 0.982 0.356 0.836
F 0.603 0.667 0.079
F 0.529 0.383 0.836
F 0.323 0.991 0.427
F 0.657 0.101 0.736
F 0.203 0.224 0.608
F 0.440 0.961 0.165
F 0.029 0.193 0.322
F 0.150 0.182 0.078
F 0.981 0.896 0.831
F 0.608 0.206 0.079
F 0.518 0.870 0.828
F 0.353 0.504 0.486
F 0.729 0.608 0.747
F 0.157 0.757 0.588
F 0.380 0.461 0.176
F 0.047 0.643 0.305
K has 8 F at 2.61–2.90 Å; Rb has 8 F at 2.68–3.18 Å; Ag has 1 F at 2.44 Å; Sn has 3 or 4 F at 1.98–2.35 Å; Ag–Sn contacts of 2.67–2.68 Å.
By those neighbours, the K polyhedra share edges with one another and form chains; the Rb polyhedra share edges with one another and form chains; no two Ag share an anion; the Sn polyhedra share corners with one another and form isolated groups and chains. All the bonds between cations and anions together form a three-dimensional network.
Volume 18.12 Å³/atom. Energy +13.7 meV/atom above DFT's lowest, where the learned potential had +14.5 above its own lowest of these.
On the final k-mesh, 4×3×3, the largest force is 0.025 eV/Å.
The gap is 2.80 eV, and the smallest direct one 3.05 eV.
The valence top lies at Z, and is, by the weights at the k-mesh's own edge, 34% F p, 26% Sn s, 23% Ag d and 13% Sn p. Its inverse masses along x, y and z are 0.93, 0.13 and 0.36 per electron mass.
The conduction bottom lies at Y, and is, by the weights at the k-mesh's own edge, 35% Sn p, 27% F p, 13% Sn s, 7% Sn d and 5% Ag d. Its inverse masses along x, y and z are 1.49, 0.47 and 0.01 per electron mass.
The relaxation and the bands in r²SCAN+rVV10 took 9185 s on 16 CPU cores (AMD EPYC).
In our DFT code, on that code's own k-mesh, r²SCAN without rVV10 gives a gap of 2.99 eV and the hybrid with 33.3% exact exchange 5.03 eV. That share is 1/ε∞, with ε∞ = 3.00 from r²SCAN's linear response for F1-1, since this one's own ε∞ wasn't calculated. Adding the shift gives 4.85 eV.

S742, an ordered state, has 30 atoms in the cell that was calculated.
Relaxed:
P1; a 7.521, b 7.522, c 11.067, α 82.9, β 70.6, γ 67.9
K 0.280 0.049 0.094
K 0.671 0.050 0.300
Rb 0.804 0.555 0.060
Rb 0.187 0.564 0.298
Ag 0.951 0.961 0.682
Ag 0.402 0.515 0.676
Sn 0.869 0.046 0.925
Sn 0.431 0.001 0.685
Sn 0.115 0.054 0.443
Sn 0.362 0.555 0.920
Sn 0.919 0.486 0.684
Sn 0.608 0.563 0.436
F 0.589 0.162 0.700
F 0.642 0.338 0.944
F 0.656 0.978 0.064
F 0.765 0.729 0.796
F 0.677 0.849 0.540
F 0.348 0.183 0.544
F 0.408 0.685 0.048
F 0.390 0.804 0.367
F 0.039 0.969 0.308
F 0.108 0.626 0.579
F 0.063 0.780 0.992
F 0.226 0.408 0.058
F 0.790 0.671 0.300
F 0.105 0.392 0.798
F 0.290 0.169 0.306
F 0.934 0.154 0.053
F 0.900 0.333 0.413
F 0.593 0.422 0.298
K has 6 or 8 F at 2.58–3.01 Å; Rb has 9 or 10 F at 2.77–3.12 Å; Ag has 3 F at 2.52–2.63 Å; Sn has 3 or 4 F at 1.99–2.20 Å; Ag–Sn contacts of 2.65–2.67 Å.
By those neighbours, the K polyhedra share edges with one another and form chains; the Rb polyhedra share edges with one another and form chains; the Ag polyhedra share corners with one another and form chains; the Sn polyhedra share corners with one another and form isolated groups and chains. All the bonds between cations and anions together form a three-dimensional network.
Volume 18.24 Å³/atom. Energy +11.9 meV/atom above DFT's lowest, where the learned potential had +14.8 above its own lowest of these.
On the final k-mesh, 4×4×3, the largest force is 0.030 eV/Å.
The gap is 3.14 eV, and the smallest direct one 3.20 eV.
The valence top lies at X, and is, by the weights at the k-mesh's own edge, 36% F p, 29% Sn s, 20% Ag d and 12% Sn p. Its inverse masses along x, y and z are 0.65, 0.15 and 0.25 per electron mass.
The conduction bottom lies at T_2, and is, by the weights at the k-mesh's own edge, 31% Sn s, 24% F p, 13% Ag s, 13% Sn p and 6% F s. Its inverse masses along x, y and z are 0.49, 0.85 and 0.15 per electron mass.
The relaxation and the bands in r²SCAN+rVV10 took 8580 s on 16 CPU cores (AMD EPYC).
In our DFT code, on that code's own k-mesh, r²SCAN without rVV10 gives a gap of 3.18 eV and the hybrid with 33.3% exact exchange 5.36 eV. That share is 1/ε∞, with ε∞ = 3.00 from r²SCAN's linear response for F1-1, since this one's own ε∞ wasn't calculated. Adding the shift gives 5.32 eV.

S746, an ordered state, has 45 atoms in the cell that was calculated.
Relaxed:
P1; a 4.315, b 13.867, c 14.089, α 80.2, β 81.2, γ 81.7
K 0.872 0.225 0.390
K 0.889 0.892 0.723
K 0.900 0.559 0.058
Rb 0.497 0.950 0.452
Rb 0.486 0.617 0.785
Rb 0.484 0.283 0.118
Ag 0.312 0.960 0.052
Ag 0.373 0.619 0.392
Ag 0.009 0.286 0.725
Sn 0.750 0.742 0.269
Sn 0.313 0.471 0.299
Sn 0.042 0.038 0.211
Sn 0.657 0.411 0.599
Sn 0.305 0.139 0.631
Sn 0.069 0.707 0.542
Sn 0.697 0.080 0.930
Sn 0.292 0.804 0.966
Sn 0.055 0.374 0.877
F 0.448 0.357 0.505
F 0.988 0.185 0.205
F 0.374 0.324 0.313
F 0.001 0.034 0.354
F 0.359 0.147 0.486
F 0.775 0.519 0.492
F 0.853 0.446 0.276
F 0.543 0.057 0.237
F 0.984 0.841 0.311
F 0.051 0.025 0.838
F 0.005 0.853 0.539
F 0.368 0.992 0.647
F 0.002 0.699 0.686
F 0.380 0.814 0.821
F 0.590 0.186 0.821
F 0.811 0.114 0.607
F 0.562 0.727 0.567
F 0.278 0.504 0.643
F 0.102 0.689 0.174
F 0.984 0.521 0.873
F 0.382 0.657 0.980
F 0.989 0.367 0.020
F 0.394 0.479 0.154
F 0.632 0.846 0.161
F 0.840 0.778 0.943
F 0.522 0.394 0.901
F 0.941 0.174 0.974
K has 7 F at 2.64–2.94 Å; Rb has 8 or 9 F at 2.69–3.23 Å (uncounted ones from 3.29); Ag has 1 F at 2.43–2.52 Å; Sn has 3 or 4 F at 1.98–2.32 Å; Ag–Sn contacts of 2.68–2.69 Å.
By those neighbours, the K polyhedra share edges with one another and form chains; the Rb polyhedra share corners and edges with one another and form chains; no two Ag share an anion; the Sn polyhedra share corners with one another and form isolated groups and chains. All the bonds between cations and anions together form a three-dimensional network.
Volume 18.11 Å³/atom. Energy +14.3 meV/atom above DFT's lowest, where the learned potential had +14.8 above its own lowest of these.
On the final k-mesh, 6×2×2, the largest force is 0.027 eV/Å.
The gap is 3.06 eV, and the smallest direct one 3.25 eV.
The valence top lies at k = (0.167, 0.500, 0.500) in the calculated cell's axes, and is, by the weights at the k-mesh's own edge, 33% F p, 25% Sn s, 24% Ag d and 13% Sn p. Its inverse masses along x, y and z are 0.27, 0.40 and 0.48 per electron mass.
The conduction bottom lies at k = (0.500, 0.000, 0.000) in the calculated cell's axes, and is, by the weights at the k-mesh's own edge, 34% Sn p, 28% F p, 13% Sn s, 7% Sn d and 5% Ag d. Its inverse masses along x, y and z are 0.15, 0.49 and 0.68 per electron mass.
The relaxation and the bands in r²SCAN+rVV10 took 16271 s on 16 CPU cores (AMD EPYC).
In our DFT code, on that code's own k-mesh, r²SCAN without rVV10 gives a gap of 3.09 eV and the hybrid with 33.3% exact exchange 5.15 eV. That share is 1/ε∞, with ε∞ = 3.00 from r²SCAN's linear response for F1-1, since this one's own ε∞ wasn't calculated. Adding the shift gives 5.12 eV.

S751, an ordered state, has 30 atoms in the cell that was calculated.
Relaxed:
P1; a 6.024, b 8.621, c 11.133, α 77.5, β 74.9, γ 88.5
K 0.692 0.296 0.111
K 0.308 0.597 0.906
Rb 0.294 0.097 0.902
Rb 0.718 0.790 0.124
Ag 0.894 0.509 0.504
Ag 0.890 0.016 0.508
Sn 0.138 0.993 0.275
Sn 0.869 0.377 0.751
Sn 0.540 0.225 0.506
Sn 0.538 0.715 0.512
Sn 0.865 0.877 0.752
Sn 0.142 0.489 0.272
F 0.428 0.544 0.131
F 0.576 0.846 0.894
F 0.413 0.334 0.650
F 0.513 0.904 0.373
F 0.857 0.123 0.807
F 0.414 0.816 0.661
F 0.965 0.056 0.140
F 0.039 0.366 0.884
F 0.208 0.261 0.236
F 0.833 0.627 0.788
F 0.218 0.158 0.526
F 0.152 0.769 0.223
F 0.509 0.407 0.364
F 0.215 0.659 0.522
F 0.428 0.036 0.136
F 0.575 0.353 0.891
F 0.042 0.838 0.883
F 0.976 0.516 0.133
K has 8 F at 2.60–3.09 Å; Rb has 8 F at 2.72–3.08 Å; Ag has 1 F at 2.43 Å; Sn has 3 or 4 F at 1.98–2.35 Å; Ag–Sn contacts of 2.67–2.69 Å.
By those neighbours, the K polyhedra share edges with one another and form chains; the Rb polyhedra share edges with one another and form chains; no two Ag share an anion; the Sn polyhedra share corners with one another and form isolated groups and chains. All the bonds between cations and anions together form a three-dimensional network.
Volume 18.16 Å³/atom. Energy +13.8 meV/atom above DFT's lowest, where the learned potential had +14.9 above its own lowest of these.
On the final k-mesh, 4×3×2, the largest force is 0.017 eV/Å.
The gap is 2.77 eV, and the smallest direct one 2.99 eV.
The valence top lies at Z, and is, by the weights at the k-mesh's own edge, 34% F p, 26% Sn s, 23% Ag d and 13% Sn p. Its inverse masses along x, y and z are 0.87, 0.04 and 0.37 per electron mass.
The conduction bottom lies at Y, and is, by the weights at the k-mesh's own edge, 35% Sn p, 27% F p, 13% Sn s, 7% Sn d and 5% Ag d. Its inverse masses along x, y and z are 1.53, 0.58 and 0.00 per electron mass.
The relaxation and the bands in r²SCAN+rVV10 took 9346 s on 16 CPU cores (AMD EPYC).
In our DFT code, on that code's own k-mesh, r²SCAN without rVV10 gives a gap of 2.96 eV and the hybrid with 33.3% exact exchange 5.01 eV. That share is 1/ε∞, with ε∞ = 3.00 from r²SCAN's linear response for F1-1, since this one's own ε∞ wasn't calculated. Adding the shift gives 4.82 eV.
